# The orderings of Ba12Zr2Ti2Si3Ge3Pb2O36 on framework F2

The nominal charges in Ba12Zr2Ti2Si3Ge3Pb2O36 are Ba +2, Zr +4, Ti +4, Si +4, Ge +4, Pb +4 and O -2. This lists ways in which its elements can be arranged on one framework, each relaxed, atoms and cell together. These energies come from a learned interatomic potential, not from DFT, and are for static structures at zero pressure.

Framework F2 was taken from state S247. In its cell of 60 atoms, Si, Ti, Ge, Zr and Pb share sites, which gives 1663200 arrangements. With the shared sites taken as alike it has space group P1, and 1 symmetry operations map the cell on itself. 1216 distinct ones were relaxed. A lattice cluster expansion proposed most of them, by importance sampling, but every energy is the potential's own.

The mean cell, in Å and degrees: a 10.059, b 10.061, c 10.070, α 60.5, β 70.9, γ 80.4
Its other atoms, in fractional coordinates:
Ba 0.389 0.008 0.861
Ba 0.137 0.007 0.622
Ba 0.876 0.326 0.715
Ba 0.618 0.327 0.472
Ba 0.382 0.672 0.547
Ba 0.122 0.668 0.296
Ba 0.877 0.996 0.368
Ba 0.634 0.993 0.113
Ba 0.366 0.338 0.213
Ba 0.127 0.332 0.957
Ba 0.871 0.670 0.044
Ba 0.624 0.675 0.784
O 0.883 0.169 0.539
O 0.605 0.193 0.797
O 0.645 0.005 0.645
O 0.851 0.000 0.859
O 0.885 0.839 0.693
O 0.612 0.810 0.983
O 0.373 0.507 0.381
O 0.121 0.508 0.619
O 0.144 0.328 0.476
O 0.351 0.327 0.699
O 0.396 0.138 0.543
O 0.103 0.147 0.815
O 0.884 0.861 0.179
O 0.610 0.857 0.470
O 0.638 0.676 0.298
O 0.868 0.684 0.515
O 0.884 0.497 0.376
O 0.630 0.511 0.617
O 0.372 0.167 0.049
O 0.121 0.179 0.293
O 0.130 0.002 0.127
O 0.376 0.004 0.368
O 0.373 0.836 0.210
O 0.131 0.837 0.455
O 0.879 0.522 0.853
O 0.626 0.492 0.138
O 0.616 0.344 0.964
O 0.877 0.338 0.213
O 0.865 0.189 0.041
O 0.624 0.169 0.289
O 0.363 0.808 0.739
O 0.125 0.830 0.966
O 0.121 0.665 0.794
O 0.370 0.654 0.057
O 0.379 0.484 0.869
O 0.131 0.505 0.120
The shared sites:
1 0.504 0.018 0.467
2 0.779 0.999 0.722
3 0.995 0.330 0.325
4 0.248 0.366 0.572
5 0.497 0.668 0.161
6 0.754 0.646 0.427
7 0.020 0.991 0.005
8 0.258 0.992 0.249
9 0.499 0.327 0.856
10 0.741 0.329 0.090
11 0.002 0.664 0.682
12 0.248 0.673 0.922

Each line gives the elements on the shared sites in that order, the space group before relaxing if it isn't P1, the number of arrangements that symmetry makes the same as this one, the relaxed volume in Å³/atom, and the energy in meV per atom above the lowest state of Ba12Zr2Ti2Si3Ge3Pb2O36 that the search found. These are the 100 lowest of the 1216, in no order.

Si Si Ti Pb Ge Ge Si Zr Ge Ti Zr Pb, ×1, 14.06, +18.4
Si Si Ge Ge Pb Ge Si Zr Pb Ti Zr Ti, ×1, 14.36, +14.9
Ge Si Zr Pb Si Si Ge Ti Ge Ti Zr Pb, ×1, 14.11, +13.5
Si Ge Ti Ge Ti Ge Si Zr Si Pb Zr Pb, ×1, 14.31, +13.3
Ge Si Ti Pb Ge Si Si Zr Ge Pb Zr Ti, ×1, 14.02, +18.1
Ge Si Ti Pb Si Si Ge Ti Ge Zr Zr Pb, ×1, 14.12, +16.0
Si Si Zr Ge Pb Ge Pb Ti Si Ti Zr Ge, ×1, 13.79, +17.7
Si Si Ti Si Ti Pb Ge Zr Ge Pb Zr Ge, ×1, 14.22, +18.5
Si Si Zr Ge Ti Si Ge Zr Ge Pb Ti Pb, ×1, 14.30, +13.1
Si Si Pb Ge Ti Ge Si Zr Ge Ti Zr Pb, ×1, 14.21, +12.7
Si Si Zr Ge Ti Si Ge Zr Ge Pb Pb Ti, ×1, 14.28, +11.5
Ge Si Zr Pb Si Si Ge Ti Ti Ge Zr Pb, ×1, 14.03, +18.4
Si Si Pb Ge Ge Si Ge Zr Pb Ti Zr Ti, ×1, 14.15, +18.1
Ge Si Zr Ge Ti Si Ge Ti Si Pb Zr Pb, ×1, 14.18, +17.7
Si Si Ti Ge Ti Ge Ge Zr Si Pb Zr Pb, ×1, 14.26, +10.5
Si Si Ti Ge Ti Si Ge Zr Ge Pb Zr Pb, ×1, 14.30, +12.5
Si Si Ti Ge Ge Ge Si Zr Pb Pb Zr Ti, ×1, 14.27, +15.2
Ge Si Zr Si Ti Pb Si Ti Ge Ge Zr Pb, ×1, 14.12, +17.5
Pb Ge Ti Ti Ge Si Si Zr Pb Si Ge Zr, ×1, 14.23, +18.3
Ge Si Pb Ge Ti Ge Si Zr Si Pb Zr Ti, ×1, 14.27, +16.8
Si Si Zr Ge Ti Ge Ge Zr Si Pb Ti Pb, ×1, 14.25, +12.6
Si Si Ti Ge Ti Ge Si Zr Ge Pb Pb Zr, ×1, 14.34, +12.0
Ge Si Zr Pb Si Si Ge Ti Ge Zr Pb Ti, ×1, 14.00, +14.5
Si Zr Pb Zr Ge Pb Ge Ge Ti Ti Si Si, ×1, 13.99, +18.0
Si Ge Ti Ge Ti Si Si Zr Ge Pb Zr Pb, ×1, 14.34, +13.7
Si Ge Ti Ge Ti Ge Zr Pb Si Pb Zr Si, ×1, 14.06, +14.6
Ge Si Ti Si Ti Ge Si Zr Ge Pb Zr Pb, ×1, 14.29, +9.7
Si Ge Zr Ge Ti Ge Si Zr Si Pb Ti Pb, ×1, 14.31, +15.7
Si Si Zr Ge Ti Ge Si Pb Ge Pb Zr Ti, ×1, 14.27, +11.6
Si Si Ti Ge Ge Ge Pb Zr Si Ti Zr Pb, ×1, 14.06, +17.2
Ge Si Zr Si Ti Ge Si Ti Ge Pb Zr Pb, ×1, 14.19, +13.6
Ge Si Zr Ge Ti Si Si Pb Ge Pb Zr Ti, ×1, 14.26, +15.4
Ge Ge Zr Ge Ti Si Si Zr Si Pb Ti Pb, ×1, 14.28, +18.1
Si Si Ti Ge Ti Ge Si Pb Ge Zr Zr Pb, ×1, 14.26, +16.2
Ge Si Ti Ge Ti Si Si Zr Ge Pb Pb Zr, ×1, 14.29, +15.3
Ge Si Zr Ge Ti Si Ge Zr Si Pb Ti Pb, ×1, 14.24, +17.2
Si Si Zr Ge Ti Si Ge Ti Ge Pb Zr Pb, ×1, 14.23, +15.5
Ge Si Ti Si Ti Pb Si Zr Ge Ge Zr Pb, ×1, 14.04, +16.8
Si Si Pb Ge Si Ge Zr Ti Ge Pb Zr Ti, ×1, 14.09, +17.6
Si Si Zr Ge Ti Ge Pb Ti Si Pb Zr Ge, ×1, 14.01, +17.9
Ge Si Zr Ge Ti Si Ge Zr Si Pb Pb Ti, ×1, 14.26, +16.5
Si Si Zr Ge Ti Ge Ge Ti Si Pb Zr Pb, ×1, 14.20, +13.8
Ge Si Pb Ge Ti Si Si Zr Ge Ti Zr Pb, ×1, 14.18, +15.3
Ge Si Ti Ge Ti Si Ge Zr Si Pb Zr Pb, ×1, 14.24, +15.8
Si Si Zr Ge Ge Ge Zr Ti Si Ti Pb Pb, ×1, 14.01, +18.5
Si Si Pb Ge Ti Ge Si Zr Ge Pb Zr Ti, ×1, 14.29, +11.3
Si Si Zr Si Ti Pb Ge Ti Ge Pb Zr Ge, ×1, 13.94, +13.1
Ti Pb Ti Ge Ge Si Si Zr Pb Si Ge Zr, ×1, 14.16, +17.7
Ge Ge Ti Ge Ti Si Si Zr Si Pb Zr Pb, ×1, 14.27, +16.6
Ge Si Zr Ge Ti Ge Si Pb Si Pb Zr Ti, ×1, 14.26, +16.6
Ge Si Ti Pb Ge Si Si Zr Ge Ti Zr Pb, ×1, 14.05, +16.3
Ge Si Pb Pb Ge Si Si Ti Ge Ti Zr Zr, ×1, 13.94, +17.0
Ge Pb Si Si Zr Pb Ti Ge Ge Zr Ti Si, ×1, 14.22, +11.7
Ge Si Ti Ge Ti Si Si Zr Ge Pb Zr Pb, ×1, 14.29, +11.9
Ge Si Zr Ge Ti Ge Si Zr Si Pb Pb Ti, ×1, 14.28, +14.5
Si Si Zr Ge Ti Ge Si Ti Ge Pb Zr Pb, ×1, 14.25, +12.0
Si Si Ti Ge Zr Ge Si Zr Ge Pb Ti Pb, ×1, 14.39, +16.3
Si Ge Ti Si Ti Ge Si Zr Ge Pb Zr Pb, ×1, 14.34, +11.0
Ge Si Pb Pb Si Si Ge Ti Ge Zr Zr Ti, ×1, 14.15, +18.1
Si Si Ti Si Ti Ge Ge Zr Ge Pb Zr Pb, ×1, 14.29, +9.3
Si Si Ti Ge Ti Pb Si Zr Ge Ge Zr Pb, ×1, 14.19, +15.8
Si Ge Pb Ge Ti Si Si Zr Ge Pb Zr Ti, ×1, 14.30, +16.6
Ge Si Zr Ge Ti Si Ge Pb Si Pb Zr Ti, ×1, 14.20, +18.0
Ge Si Ti Pb Si Si Ge Zr Ge Ti Pb Zr, ×1, 13.96, +18.2
Si Si Zr Pb Ge Si Ge Ti Ge Ti Zr Pb, ×1, 14.16, +17.8
Si Si Ti Pb Ge Si Ge Zr Ge Pb Zr Ti, ×1, 14.03, +17.8
Si Si Zr Ge Ti Ge Ge Pb Si Ti Zr Pb, ×1, 14.16, +14.0
Si Si Ti Ge Ti Ge Si Zr Ge Zr Pb Pb, ×1, 14.29, +14.4
Ge Si Pb Ge Ti Si Si Zr Ge Ti Pb Zr, ×1, 14.18, +16.9
Si Si Pb Ge Ti Si Ge Zr Ge Pb Zr Ti, ×1, 14.26, +13.2
Si Si Zr Ge Ge Pb Pb Ti Si Ti Zr Ge, ×1, 13.97, +17.6
Si Si Zr Ge Ti Ge Si Zr Ge Ti Pb Pb, ×1, 14.22, +11.0
Ge Si Zr Ge Ti Si Si Zr Ge Pb Ti Pb, ×1, 14.29, +13.9
Si Si Pb Ge Ge Ge Zr Ti Si Pb Zr Ti, ×1, 14.06, +17.0
Si Si Ti Ge Pb Ge Si Zr Ge Ti Zr Pb, ×1, 14.22, +14.5
Si Si Ti Si Ti Ge Ge Pb Ge Pb Zr Zr, ×1, 14.27, +15.8
Ge Si Zr Ge Ti Si Si Zr Ge Pb Pb Ti, ×1, 14.28, +13.1
Ge Si Ti Ge Ti Ge Si Zr Si Pb Zr Pb, ×1, 14.26, +10.8
Si Si Ti Ge Pb Ge Si Zr Ge Pb Zr Ti, ×1, 14.29, +13.2
Ge Si Zr Ge Ti Ti Si Zr Si Ge Pb Pb, ×1, 14.12, +17.7
Ge Si Zr Ge Ti Ge Si Ti Si Pb Zr Pb, ×1, 14.20, +14.3
Si Si Zr Ge Ti Ge Si Zr Ge Pb Pb Ti, ×1, 14.30, +9.6
Si Si Pb Ge Ge Ge Si Zr Pb Ti Zr Ti, ×1, 14.20, +14.9
Si Si Pb Ge Ti Ge Si Zr Ge Ti Pb Zr, ×1, 14.22, +15.8
Ge Si Zr Ge Ti Si Si Zr Ge Ti Pb Pb, ×1, 14.19, +12.8
Si Si Zr Ge Ti Ge Si Zr Ge Pb Ti Pb, ×1, 14.30, +10.1
Ge Si Ti Pb Ge Si Si Zr Ge Pb Ti Zr, ×1, 13.84, +18.1
Si Si Ti Ge Ti Ge Si Pb Ge Pb Zr Zr, ×1, 14.31, +14.3
Si Ge Pb Ge Ti Si Si Zr Ge Ti Zr Pb, ×1, 14.22, +17.9
Si Si Ti Ge Ti Ge Si Zr Pb Ge Zr Pb, ×1, 14.33, +15.0
Si Si Zr Ge Ti Ge Ge Pb Si Pb Zr Ti, ×1, 14.20, +14.3
Ge Si Pb Si Ti Ge Si Zr Ge Ti Zr Pb, ×1, 14.16, +14.1
Si Si Zr Ge Ti Pb Si Ti Ge Ge Zr Pb, ×1, 14.18, +17.2
Si Si Zr Pb Ge Si Ge Zr Ge Ti Pb Ti, ×1, 13.98, +17.5
Si Si Zr Si Ti Ge Ge Ti Ge Pb Zr Pb, ×1, 14.18, +13.0
Si Ge Pb Ge Ti Ge Zr Pb Si Zr Ti Si, ×1, 14.10, +17.9
Ge Si Pb Pb Ge Si Si Zr Ge Ti Zr Ti, ×1, 13.96, +18.0
Si Si Ti Ge Ti Ge Si Zr Ge Pb Zr Pb, ×1, 14.32, +7.2
Ge Si Zr Ge Ti Si Si Ti Ge Pb Zr Pb, ×1, 14.22, +15.2
Si Si Pb Ge Ti Ge Ge Zr Si Ti Zr Pb, ×1, 14.17, +15.8

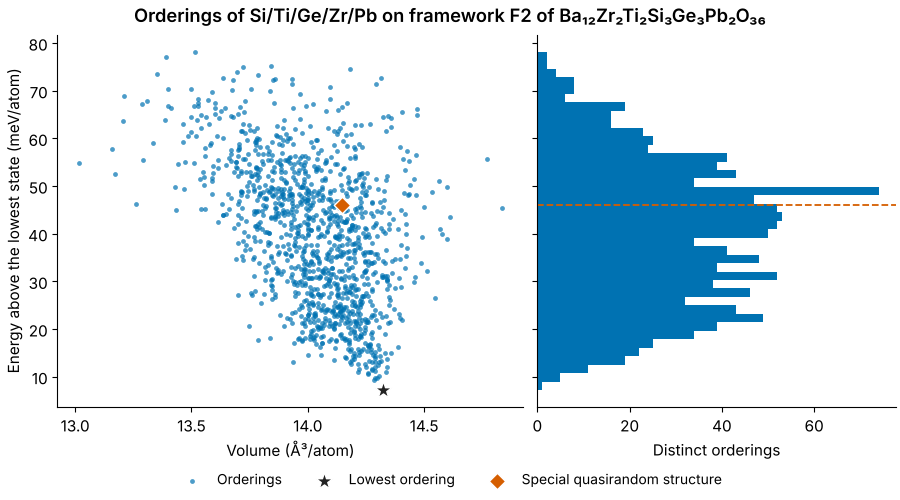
A sample of 1,216 orderings of Si/Ti/Ge/Zr/Pb in the 60-atom cell of framework F2, weighted towards low energies, lies from +7.2 to +78.2 meV/atom once relaxed. The special quasirandom structure lies at +46.0.
